# Thermoelectric transport: Cs8Sr2Mn2HgPb3Br24, polymorph F2

The bands are VASP's, in r²SCAN, with a Hubbard U where the polymorph has one.

The nominal charges in Cs8Sr2Mn2HgPb3Br24 are Cs +1, Sr +2, Mn +2, Hg +2, Pb +2 and Br -1.

## Thermoelectric transport in Cs8Sr2Mn2HgPb3Br24 (F2)

The values are those of one ordering, F2-1, which stands for 65% of the polymorph at 300 K. The other orderings are left out, and so is the scattering by disorder. The bands, and any rates of scattering, are those of the calculation of the carriers.

### From the bands alone

The Seebeck coefficient S is the mean entropy that a carrier takes with it, over its charge. It depends on how the time between collisions changes with energy, and not on its size, so with few carriers, all of one kind, the bands nearly settle it. Rigid bands are filled to each doping. Two simple models show how much it hangs on the scattering: one time for all carriers, and a rate in proportion to the density of states, as sound waves give. σ/τ is the conductivity for each second of that one time. A mean S is tr(σS)/tr σ, in which each direction counts by its conductivity, so off-diagonal terms can put it outside the three entries shown. The second model's rate can turn the sign of S, which is that model's doing and no prediction. Where heat excites about as many carriers as the doping gives, electrons and holes cancel in S, which then hangs on the gap and on the ratio of their times.

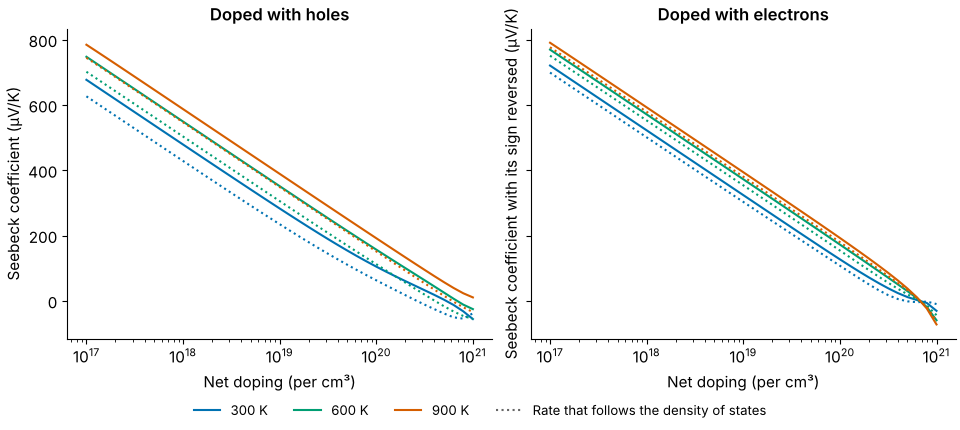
The Seebeck coefficient of Cs8Sr2Mn2HgPb3Br24 (F2) from its bands alone, for grains side by side. Solid lines give every carrier the same time between collisions, and dotted ones a rate of scattering in proportion to the density of states.

With holes, BoltzTraP2's sums give the following, with S in μV/K:

| T (K) | Net doping per cm³ | Fermi level into the band (eV) | S xx | S yy | S zz | Mean S | Mean S in the second model | σ/τ (S/(m s)) |
| --- | --- | --- | --- | --- | --- | --- | --- | --- |
| 300 | 10¹⁷ | −0.141 | +688 | +675 | +678 | +677 | +626 | 3.25×10¹⁵ |
| 300 | 3×10¹⁷ | −0.113 | +593 | +580 | +583 | +582 | +532 | 9.75×10¹⁵ |
| 300 | 10¹⁸ | −0.081 | +490 | +477 | +479 | +479 | +428 | 3.25×10¹⁶ |
| 300 | 3×10¹⁸ | −0.052 | +396 | +383 | +385 | +385 | +335 | 9.73×10¹⁶ |
| 300 | 10¹⁹ | −0.019 | +294 | +281 | +283 | +283 | +235 | 3.22×10¹⁷ |
| 300 | 3×10¹⁹ | +0.017 | +206 | +191 | +194 | +193 | +148 | 9.47×10¹⁷ |
| 300 | 10²⁰ | +0.071 | +122 | +102 | +103 | +105 | +63 | 2.90×10¹⁸ |
| 300 | 3×10²⁰ | +0.148 | +64 | +28 | +27 | +36 | −8 | 6.22×10¹⁸ |
| 300 | 10²¹ | +0.268 | −31 | −75 | −71 | −56 | −38 | 5.31×10¹⁸ |
| 600 | 10¹⁷ | −0.342 | +772 | +742 | +744 | +748 | +702 | 2.43×10¹⁵ |
| 600 | 3×10¹⁷ | −0.286 | +677 | +648 | +649 | +653 | +607 | 7.29×10¹⁵ |
| 600 | 10¹⁸ | −0.223 | +573 | +544 | +545 | +549 | +503 | 2.43×10¹⁶ |
| 600 | 3×10¹⁸ | −0.166 | +479 | +449 | +451 | +455 | +409 | 7.26×10¹⁶ |
| 600 | 10¹⁹ | −0.102 | +376 | +346 | +347 | +351 | +306 | 2.40×10¹⁷ |
| 600 | 3×10¹⁹ | −0.041 | +283 | +252 | +253 | +258 | +212 | 6.99×10¹⁷ |
| 600 | 10²⁰ | +0.035 | +184 | +150 | +151 | +157 | +112 | 2.10×10¹⁸ |
| 600 | 3×10²⁰ | +0.123 | +97 | +58 | +58 | +67 | +23 | 4.58×10¹⁸ |
| 600 | 10²¹ | +0.264 | +3 | −43 | −39 | −25 | −56 | 5.14×10¹⁸ |
| 900 | 10¹⁷ | −0.572 | +811 | +777 | +779 | +784 | +744 | 1.66×10¹⁵ |
| 900 | 3×10¹⁷ | −0.486 | +717 | +684 | +685 | +691 | +650 | 4.97×10¹⁵ |
| 900 | 10¹⁸ | −0.393 | +614 | +580 | +581 | +587 | +547 | 1.66×10¹⁶ |
| 900 | 3×10¹⁸ | −0.307 | +519 | +485 | +486 | +493 | +452 | 4.96×10¹⁶ |
| 900 | 10¹⁹ | −0.213 | +416 | +382 | +383 | +389 | +349 | 1.64×10¹⁷ |
| 900 | 3×10¹⁹ | −0.125 | +322 | +287 | +288 | +295 | +254 | 4.78×10¹⁷ |
| 900 | 10²⁰ | −0.023 | +219 | +183 | +184 | +192 | +151 | 1.45×10¹⁸ |
| 900 | 3×10²⁰ | +0.086 | +128 | +89 | +90 | +99 | +58 | 3.35×10¹⁸ |
| 900 | 10²¹ | +0.245 | +39 | −6 | −2 | +10 | −35 | 4.91×10¹⁸ |

With four different tenths of the k-points left out of the fit, the mean S at 300 K and 10¹⁹ holes per cm³ is +281.4, +282.0, +281.0 and +281.6.

With electrons, BoltzTraP2's sums give the following, with S in μV/K:

| T (K) | Net doping per cm³ | Fermi level into the band (eV) | S xx | S yy | S zz | Mean S | Mean S in the second model | σ/τ (S/(m s)) |
| --- | --- | --- | --- | --- | --- | --- | --- | --- |
| 300 | 10¹⁷ | −0.164 | −732 | −724 | −715 | −721 | −699 | 4.47×10¹⁵ |
| 300 | 3×10¹⁷ | −0.136 | −638 | −630 | −620 | −626 | −604 | 1.34×10¹⁶ |
| 300 | 10¹⁸ | −0.104 | −534 | −526 | −516 | −522 | −501 | 4.46×10¹⁶ |
| 300 | 3×10¹⁸ | −0.076 | −439 | −431 | −422 | −428 | −406 | 1.34×10¹⁷ |
| 300 | 10¹⁹ | −0.043 | −336 | −328 | −320 | −324 | −303 | 4.43×10¹⁷ |
| 300 | 3×10¹⁹ | −0.011 | −242 | −234 | −230 | −229 | −209 | 1.30×10¹⁸ |
| 300 | 10²⁰ | +0.033 | −144 | −134 | −141 | −127 | −107 | 4.00×10¹⁸ |
| 300 | 3×10²⁰ | +0.101 | −66 | −48 | −66 | −42 | −21 | 8.88×10¹⁸ |
| 300 | 10²¹ | +0.261 | +58 | +30 | +48 | +31 | +10 | 9.60×10¹⁸ |
| 600 | 10¹⁷ | −0.375 | −786 | −774 | −781 | −769 | −751 | 3.29×10¹⁵ |
| 600 | 3×10¹⁷ | −0.318 | −692 | −680 | −687 | −675 | −656 | 9.88×10¹⁵ |
| 600 | 10¹⁸ | −0.256 | −588 | −576 | −583 | −571 | −552 | 3.29×10¹⁶ |
| 600 | 3×10¹⁸ | −0.198 | −493 | −481 | −488 | −476 | −458 | 9.85×10¹⁶ |
| 600 | 10¹⁹ | −0.135 | −389 | −377 | −385 | −372 | −354 | 3.26×10¹⁷ |
| 600 | 3×10¹⁹ | −0.075 | −295 | −282 | −290 | −277 | −259 | 9.58×10¹⁷ |
| 600 | 10²⁰ | −0.002 | −190 | −177 | −187 | −172 | −154 | 2.95×10¹⁸ |
| 600 | 3×10²⁰ | +0.085 | −91 | −78 | −87 | −75 | −60 | 6.91×10¹⁸ |
| 600 | 10²¹ | +0.273 | +75 | +57 | +66 | +60 | +44 | 7.63×10¹⁸ |
| 900 | 10¹⁷ | −0.601 | −803 | −789 | −791 | −791 | −777 | 2.49×10¹⁵ |
| 900 | 3×10¹⁷ | −0.516 | −709 | −699 | −705 | −696 | −683 | 7.46×10¹⁵ |
| 900 | 10¹⁸ | −0.423 | −605 | −596 | −602 | −593 | −579 | 2.48×10¹⁶ |
| 900 | 3×10¹⁸ | −0.337 | −510 | −501 | −507 | −498 | −484 | 7.44×10¹⁶ |
| 900 | 10¹⁹ | −0.243 | −406 | −397 | −403 | −394 | −380 | 2.46×10¹⁷ |
| 900 | 3×10¹⁹ | −0.155 | −311 | −301 | −308 | −299 | −285 | 7.24×10¹⁷ |
| 900 | 10²⁰ | −0.052 | −204 | −195 | −202 | −193 | −180 | 2.25×10¹⁸ |
| 900 | 3×10²⁰ | +0.063 | −99 | −92 | −97 | −91 | −81 | 5.42×10¹⁸ |
| 900 | 10²¹ | +0.291 | +81 | +70 | +73 | +72 | +61 | 6.07×10¹⁸ |

With four different tenths of the k-points left out of the fit, the mean S at 300 K and 10¹⁹ electrons per cm³ is −322.2, −324.1, −323.1 and −321.9.

### Limits

The error bar on a Seebeck coefficient from the bands alone is its largest change when a tenth of the k-points is left out of the fit. That covers the sampling alone, and not the functional or the model. Along [0 −1 1] the electrons' mass is over 3, so their motion that way would be by hopping, and band transport's values along it aren't to be believed. Spin–orbit coupling is left out of F2-1, though heavy elements make up much of a band edge in the run that relaxed the cell, so that side's mass is uncertain. U − J is 1.7 eV on Mn d, as fixed by matching HSE06's moment in this compound. The moments were started opposed, as in the lowest of the calculated orders that fit this cell, and the cell ended with 0.0 μB. That state is kept at every temperature. Any open shell's filling is the one in which the run settled, and wasn't compared with others. No power factor is given. Moments that heat has disordered would scatter the carriers and change their bands, which this calculation leaves out. The bands are taken as rigid, and as they are at 0 K. Whether the crystal can be doped so far, or survives these temperatures, isn't decided here.
